# The search for the structures of Mg3TeI10

The nominal charges in Mg3TeI10 are Mg +2, Te +4 and I -1. A search relaxed 35323 starts, in cells of up to 56 atoms, and found 3237 distinct states, numbered from the lowest. These energies come from a learned interatomic potential, not from DFT, and are for static structures at zero pressure. They are in meV per atom above the lowest state. A structure is given by its space group, its conventional cell in Å and degrees, and one atom of each site, with its Wyckoff position and fractional coordinates. Wave vectors and meshes refer to the primitive cell that was calculated, which isn't always the one printed. An atom's neighbours are those within 1.2 times the distance of its nearest, with each distance scaled by the two atoms' covalent radii, and any within the sum of those radii.

## The course of the search

Of the states, 12 lie within 5 meV/atom of the lowest, 13 within 10, 167 within 25, 1284 within 50 and 2162 within 100. After the first search, 3 more lineages each began from starts of their own, and then all were merged. Before the merger the first search ended at 0.0 meV/atom, and the others at +18.6, +22.7 and +22.0. No start reached the lowest state directly: it came from changing or reordering another, so a lower state may well exist. Within 50 meV/atom of it, starts reached 1284 states, 783 of them only once and 126 twice. By the Chao1 estimate about 2411 more in that range were missed.

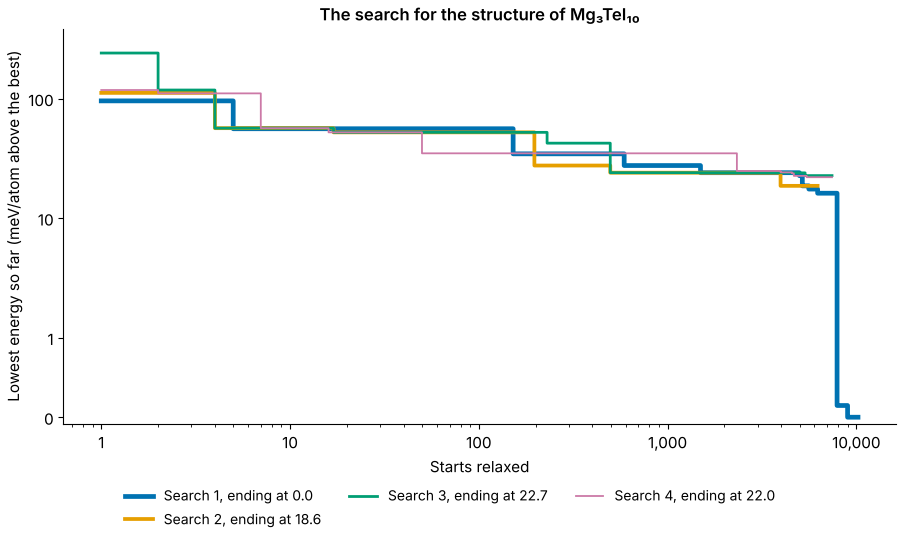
The lowest energy against the number of starts in 4 independent searches, which ended at 0.0, 18.6, 22.7 and 22.0 meV/atom above the lowest state. They were then merged, and 3,960 more starts, not shown, found nothing lower. The energy axis is linear up to 1 meV/atom and logarithmic above.

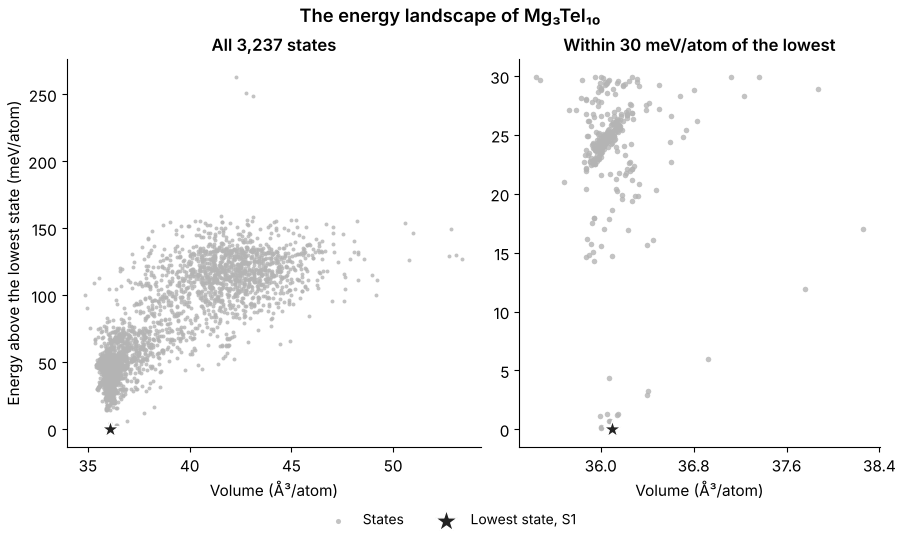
The energy and volume of the 3,237 states that the search relaxed fully, of which 292 lie within 30 meV/atom of the lowest. The lowest, S1, has space group P-1 and 36.09 Å³/atom. Only the lower starts were followed to the end, so high states are under-counted.

## The low-lying structures

S1, with 28 atoms in the cell that was calculated:
P-1; a 7.168, b 10.959, c 14.427, α 102.6, β 99.4, γ 109.1
Mg 2i 0.400 0.800 0.499
Mg 2i 0.801 0.600 0.499
Mg 1b 0.000 0.000 0.500
Mg 1a 0.000 0.000 0.000
Te 2i 0.388 0.775 0.000
I 2i 0.198 0.649 0.620
I 2i 0.402 0.550 0.377
I 2i 0.521 0.648 0.125
I 2i 0.923 0.453 0.125
I 2i 0.331 0.250 0.123
I 2i 0.755 0.052 0.130
I 2i 0.870 0.151 0.877
I 2i 0.204 0.152 0.380
I 2i 0.000 0.249 0.623
I 2i 0.604 0.953 0.379
Mg has 6 I at 2.86–2.92 Å; Te has 6 I at 2.74–3.21 Å.
Volume 36.09 Å³/atom. Energy 0.0 meV/atom.
By those neighbours, the Mg polyhedra share edges with one another and form isolated groups and sheets; the Te polyhedra share edges with one another and form isolated groups. All the bonds between cations and anions together form chains and sheets.

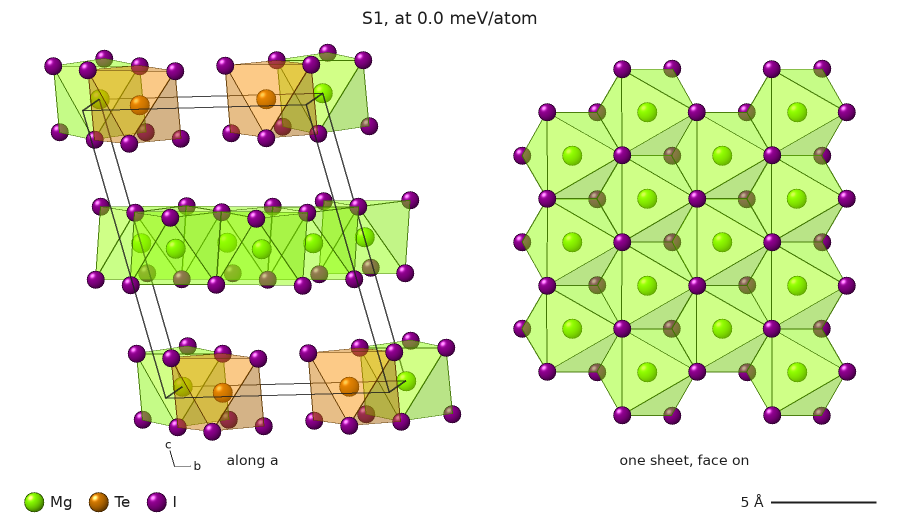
S1, at 0.0 meV/atom, seen along a (left) and as one sheet, face on (right), with its conventional cell outlined. Polyhedra are drawn round Mg and Te.

S2, with 28 atoms in the cell that was calculated:
P1; a 7.166, b 10.954, c 14.205, α 105.9, β 90.2, γ 109.1
Mg 0.051 0.102 0.161
Mg 0.649 0.302 0.161
Mg 0.251 0.501 0.161
Mg 0.451 0.901 0.160
Mg 0.752 0.502 0.661
Mg 0.853 0.701 0.160
Te 0.365 0.728 0.661
Te 0.139 0.275 0.661
I 0.956 0.252 0.038
I 0.740 0.150 0.282
I 0.867 0.048 0.535
I 0.341 0.350 0.282
I 0.461 0.251 0.537
I 0.039 0.450 0.531
I 0.662 0.653 0.537
I 0.042 0.752 0.784
I 0.942 0.550 0.282
I 0.270 0.855 0.535
I 0.233 0.148 0.786
I 0.841 0.350 0.784
I 0.357 0.053 0.038
I 0.464 0.553 0.790
I 0.637 0.955 0.786
I 0.560 0.453 0.039
I 0.161 0.653 0.039
I 0.145 0.950 0.283
I 0.546 0.751 0.283
I 0.761 0.853 0.039
Mg has 6 I at 2.86–2.92 Å; Te has 6 I at 2.74–3.22 Å.
Volume 36.00 Å³/atom. Energy +0.1 meV/atom.
By those neighbours, the Mg polyhedra share edges with one another and form isolated groups and sheets; the Te polyhedra share edges with one another and form isolated groups. All the bonds between cations and anions together form chains and sheets.

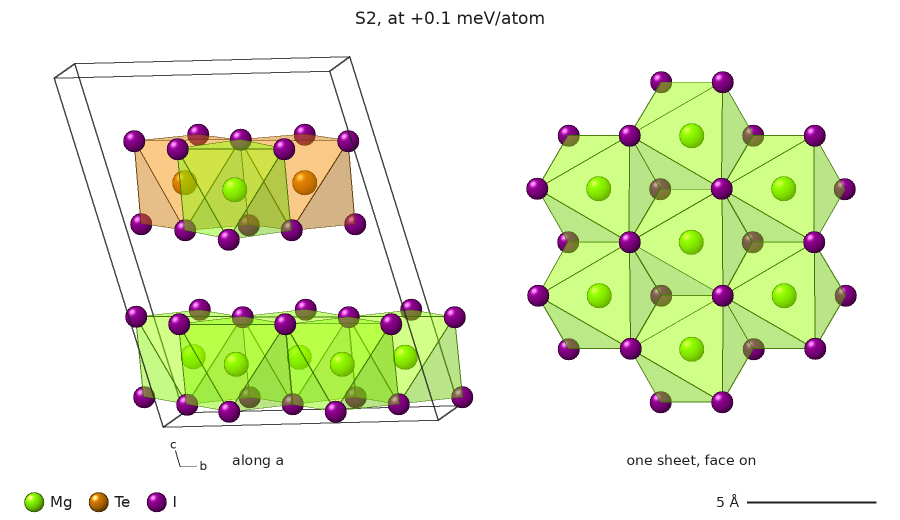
S2, at +0.1 meV/atom, seen along a (left) and as one sheet, face on (right), with its conventional cell outlined. Polyhedra are drawn round Mg and Te.

S3, with 28 atoms in the cell that was calculated:
P1; a 7.166, b 10.956, c 14.191, α 77.4, β 75.6, γ 70.9
Mg 0.601 0.632 0.840
Mg 0.002 0.832 0.839
Mg 0.402 0.032 0.840
Mg 0.201 0.431 0.841
Mg 0.601 0.132 0.340
Mg 0.801 0.231 0.839
Te 0.988 0.358 0.340
Te 0.215 0.906 0.340
I 0.623 0.806 0.962
I 0.982 0.655 0.718
I 0.411 0.704 0.465
I 0.384 0.856 0.718
I 0.818 0.907 0.463
I 0.236 0.106 0.469
I 0.617 0.309 0.463
I 0.385 0.358 0.217
I 0.783 0.056 0.718
I 0.008 0.511 0.465
I 0.195 0.754 0.214
I 0.586 0.956 0.216
I 0.220 0.609 0.962
I 0.967 0.158 0.210
I 0.791 0.561 0.215
I 0.020 0.007 0.961
I 0.419 0.208 0.962
I 0.579 0.457 0.718
I 0.183 0.256 0.718
I 0.818 0.407 0.961
Mg has 6 I at 2.86–2.92 Å; Te has 6 I at 2.74–3.22 Å.
Volume 36.01 Å³/atom. Energy +0.2 meV/atom.
By those neighbours, the Mg polyhedra share edges with one another and form isolated groups and sheets; the Te polyhedra share edges with one another and form isolated groups. All the bonds between cations and anions together form chains and sheets.

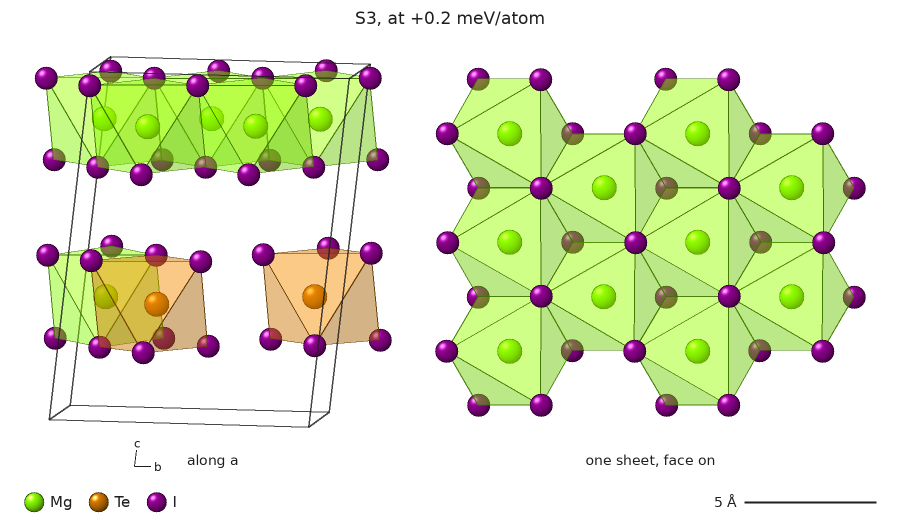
S3, at +0.2 meV/atom, seen along a (left) and as one sheet, face on (right), with its conventional cell outlined. Polyhedra are drawn round Mg and Te.

S4, with 28 atoms in the cell that was calculated:
P1; a 7.165, b 10.955, c 14.235, α 74.0, β 90.0, γ 70.9
Mg 0.635 0.357 0.505
Mg 0.236 0.156 0.505
Mg 0.834 0.956 0.506
Mg 0.034 0.557 0.506
Mg 0.997 0.957 0.005
Mg 0.436 0.756 0.506
Te 0.610 0.731 0.005
Te 0.384 0.182 0.005
I 0.592 0.109 0.626
I 0.877 0.206 0.383
I 0.879 0.504 0.131
I 0.478 0.004 0.385
I 0.477 0.309 0.131
I 0.087 0.108 0.129
I 0.708 0.905 0.135
I 0.708 0.207 0.882
I 0.078 0.805 0.385
I 0.287 0.707 0.129
I 0.909 0.805 0.882
I 0.516 0.603 0.881
I 0.393 0.508 0.627
I 0.113 0.410 0.881
I 0.286 0.009 0.876
I 0.191 0.908 0.627
I 0.795 0.707 0.628
I 0.276 0.406 0.383
I 0.677 0.606 0.385
I 0.992 0.308 0.626
Mg has 6 I at 2.86–2.92 Å; Te has 6 I at 2.74–3.22 Å.
Volume 36.07 Å³/atom. Energy +0.7 meV/atom.
By those neighbours, the Mg polyhedra share edges with one another and form isolated groups and sheets; the Te polyhedra share edges with one another and form isolated groups. All the bonds between cations and anions together form chains and sheets.

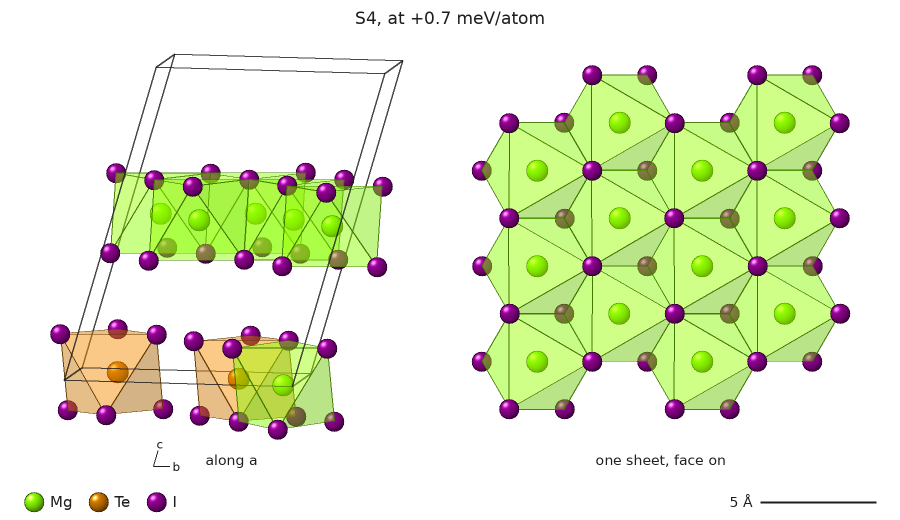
S4, at +0.7 meV/atom, seen along a (left) and as one sheet, face on (right), with its conventional cell outlined. Polyhedra are drawn round Mg and Te.

S5, with 28 atoms in the cell that was calculated:
P1; a 7.166, b 10.953, c 13.828, α 96.5, β 94.9, γ 109.1
Mg 0.784 0.401 0.838
Mg 0.185 0.201 0.839
Mg 0.584 0.001 0.840
Mg 0.384 0.600 0.839
Mg 0.249 0.500 0.340
Mg 0.983 0.799 0.839
Te 0.636 0.275 0.340
Te 0.862 0.726 0.340
I 0.551 0.226 0.959
I 0.417 0.376 0.717
I 0.827 0.929 0.464
I 0.820 0.175 0.717
I 0.218 0.726 0.463
I 0.598 0.526 0.470
I 0.017 0.324 0.463
I 0.282 0.275 0.216
I 0.220 0.976 0.718
I 0.423 0.121 0.464
I 0.073 0.877 0.214
I 0.482 0.676 0.216
I 0.149 0.424 0.960
I 0.900 0.474 0.210
I 0.671 0.072 0.214
I 0.950 0.025 0.961
I 0.349 0.825 0.961
I 0.018 0.577 0.717
I 0.617 0.777 0.718
I 0.748 0.624 0.960
Mg has 6 I at 2.86–2.92 Å; Te has 6 I at 2.74–3.22 Å.
Volume 36.08 Å³/atom. Energy +0.7 meV/atom.
By those neighbours, the Mg polyhedra share edges with one another and form isolated groups and sheets; the Te polyhedra share edges with one another and form isolated groups. All the bonds between cations and anions together form chains and sheets.

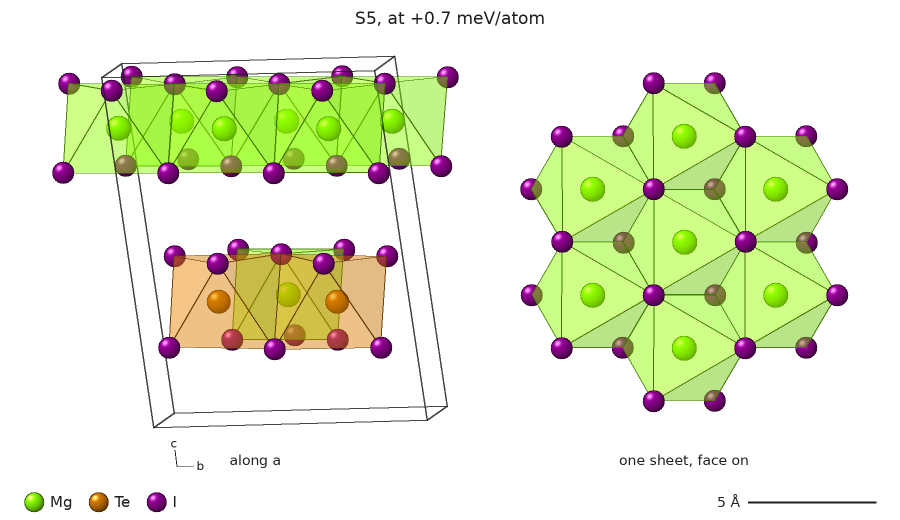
S5, at +0.7 meV/atom, seen along a (left) and as one sheet, face on (right), with its conventional cell outlined. Polyhedra are drawn round Mg and Te.

S6, with 28 atoms in the cell that was calculated:
P-1; a 7.156, b 10.716, c 14.185, α 112.1, β 90.1, γ 90.2
Mg 2i 0.749 0.051 0.950
Mg 2i 0.248 0.149 0.849
Mg 2i 0.251 0.750 0.252
Te 2i 0.250 0.363 0.636
I 2i 0.577 0.002 0.753
I 2i 0.416 0.196 0.047
I 2i 0.591 0.397 0.350
I 2i 0.917 0.295 0.946
I 2i 0.085 0.502 0.251
I 2i 0.074 0.096 0.652
I 2i 0.585 0.201 0.551
I 2i 0.092 0.301 0.448
I 2i 0.079 0.903 0.852
I 2i 0.425 0.396 0.852
Mg has 6 I at 2.89–2.95 Å; Te has 6 I at 2.74–3.21 Å.
Volume 35.99 Å³/atom. Energy +1.1 meV/atom.
By those neighbours, the Mg polyhedra share edges with one another and form chains; no two Te share an anion. All the bonds between cations and anions together form chains.

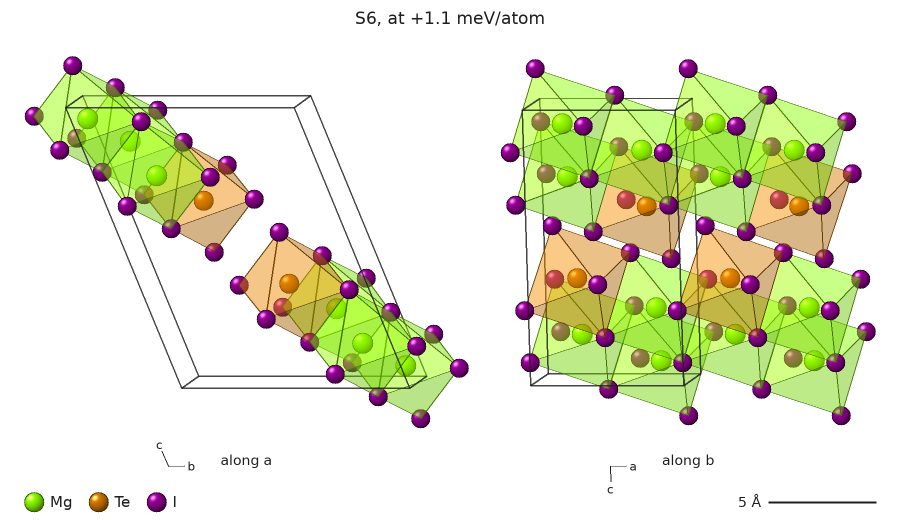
S6, at +1.1 meV/atom, seen along a (left) and along b (right), with its conventional cell outlined. Polyhedra are drawn round Mg and Te.

S7, with 28 atoms in the cell that was calculated:
P-1; a 7.167, b 10.954, c 14.458, α 102.5, β 99.6, γ 109.1
Mg 2i 0.699 0.900 0.001
Mg 2i 0.100 0.700 0.001
Mg 1e 0.500 0.500 0.000
Mg 1h 0.500 0.500 0.500
Te 2i 0.888 0.275 0.500
I 2i 0.701 0.652 0.880
I 2i 0.098 0.950 0.122
I 2i 0.290 0.852 0.375
I 2i 0.499 0.749 0.123
I 2i 0.699 0.651 0.377
I 2i 0.116 0.448 0.370
I 2i 0.499 0.250 0.377
I 2i 0.897 0.547 0.121
I 2i 0.888 0.047 0.375
I 2i 0.301 0.851 0.880
Mg has 6 I at 2.86–2.92 Å; Te has 6 I at 2.74–3.21 Å.
Volume 36.14 Å³/atom. Energy +1.2 meV/atom.
By those neighbours, the Mg polyhedra share edges with one another and form isolated groups and sheets; the Te polyhedra share edges with one another and form isolated groups. All the bonds between cations and anions together form chains and sheets.

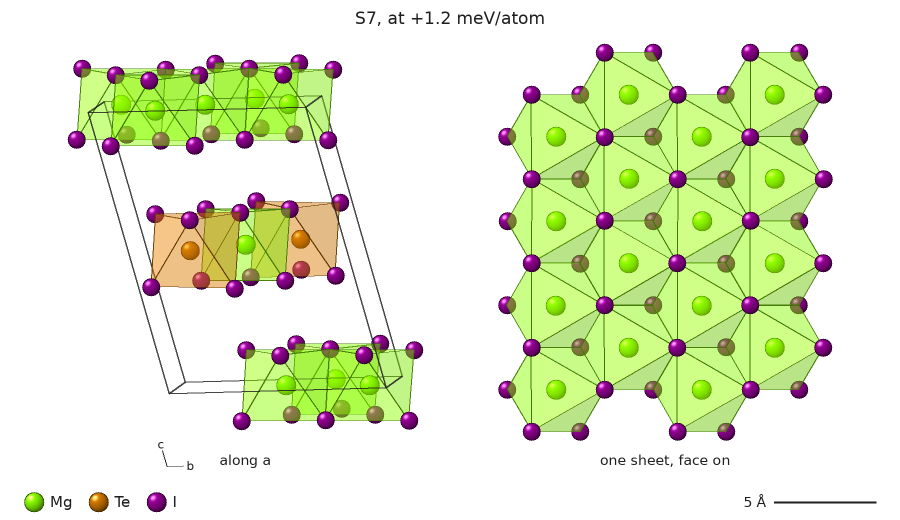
S7, at +1.2 meV/atom, seen along a (left) and as one sheet, face on (right), with its conventional cell outlined. Polyhedra are drawn round Mg and Te.

S8, with 28 atoms in the cell that was calculated:
C2; a 7.167, b 20.701, c 13.856, α 90.0, β 100.0, γ 90.0
Mg 2b 0.000 0.403 0.500
Mg 2b 0.500 0.304 0.500
Mg 2b 0.000 0.204 0.500
Mg 2b 0.000 0.003 0.500
Mg 2a 0.000 0.303 0.000
Mg 2b 0.500 0.104 0.500
Te 2a 0.500 0.190 0.000
Te 2a 0.500 0.416 0.000
I 4c 0.875 0.304 0.621
I 4c 0.627 0.404 0.379
I 4c 0.886 0.004 0.125
I 4c 0.876 0.403 0.123
I 4c 0.358 0.303 0.130
I 4c 0.876 0.203 0.123
I 4c 0.627 0.204 0.379
I 4c 0.386 0.102 0.125
I 4c 0.875 0.104 0.621
I 4c 0.626 0.004 0.378
Mg has 6 I at 2.86–2.92 Å; Te has 6 I at 2.74–3.21 Å.
Volume 36.15 Å³/atom. Energy +1.3 meV/atom.
By those neighbours, the Mg polyhedra share edges with one another and form isolated groups and sheets; the Te polyhedra share edges with one another and form isolated groups. All the bonds between cations and anions together form chains and sheets.

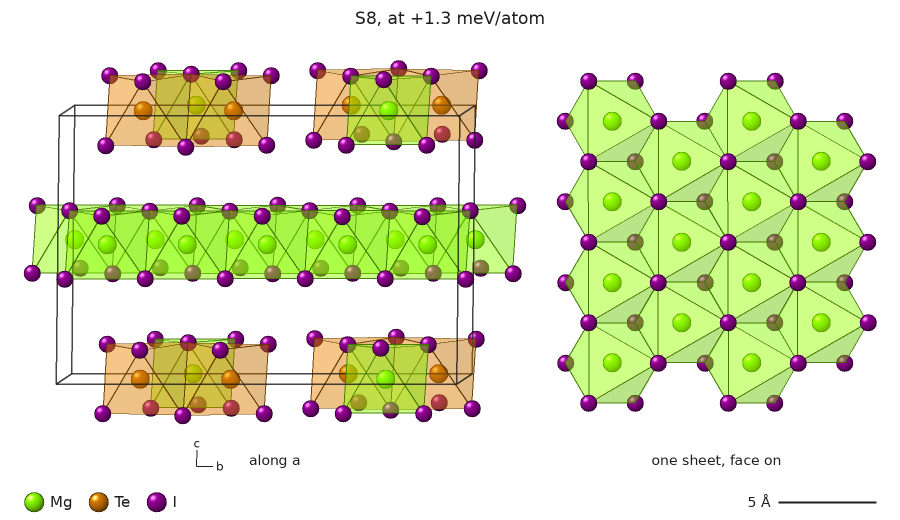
S8, at +1.3 meV/atom, seen along a (left) and as one sheet, face on (right), with its conventional cell outlined. Polyhedra are drawn round Mg and Te.

S9, with 28 atoms in the cell that was calculated:
P1; a 7.165, b 10.949, c 14.423, α 71.1, β 80.7, γ 70.9
Mg 0.022 0.799 0.501
Mg 0.621 0.600 0.501
Mg 0.222 0.399 0.501
Mg 0.422 0.000 0.501
Mg 0.423 0.999 0.001
Mg 0.822 0.200 0.501
Te 0.036 0.773 0.001
Te 0.810 0.225 0.001
I 0.304 0.648 0.380
I 0.941 0.551 0.623
I 0.982 0.645 0.876
I 0.539 0.351 0.622
I 0.579 0.452 0.876
I 0.173 0.249 0.878
I 0.754 0.051 0.871
I 0.472 0.150 0.124
I 0.139 0.151 0.622
I 0.374 0.847 0.878
I 0.672 0.748 0.124
I 0.266 0.545 0.126
I 0.704 0.848 0.380
I 0.863 0.352 0.126
I 0.092 0.947 0.130
I 0.903 0.448 0.379
I 0.503 0.249 0.379
I 0.341 0.750 0.623
I 0.739 0.951 0.622
I 0.105 0.048 0.380
Mg has 6 I at 2.86–2.92 Å; Te has 6 I at 2.74–3.22 Å.
Volume 36.05 Å³/atom. Energy +1.3 meV/atom.
By those neighbours, the Mg polyhedra share edges with one another and form isolated groups and sheets; the Te polyhedra share edges with one another and form isolated groups. All the bonds between cations and anions together form chains and sheets.

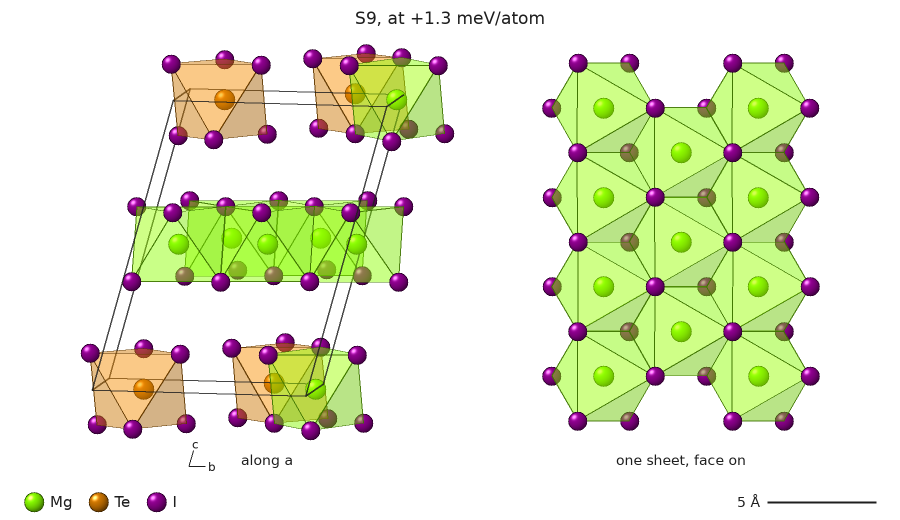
S9, at +1.3 meV/atom, seen along a (left) and as one sheet, face on (right), with its conventional cell outlined. Polyhedra are drawn round Mg and Te.

S10, with 28 atoms in the cell that was calculated:
P1; a 7.172, b 10.934, c 14.674, α 70.0, β 87.9, γ 71.0
Mg 0.607 0.317 0.499
Mg 0.209 0.116 0.500
Mg 0.807 0.916 0.501
Mg 0.007 0.517 0.500
Mg 0.990 0.962 0.004
Mg 0.408 0.716 0.501
Te 0.602 0.737 0.006
Te 0.377 0.188 0.004
I 0.561 0.058 0.620
I 0.854 0.176 0.379
I 0.867 0.498 0.130
I 0.455 0.974 0.381
I 0.465 0.304 0.128
I 0.075 0.103 0.126
I 0.697 0.899 0.133
I 0.703 0.222 0.881
I 0.055 0.776 0.381
I 0.275 0.701 0.128
I 0.905 0.819 0.884
I 0.512 0.621 0.882
I 0.960 0.257 0.619
I 0.109 0.426 0.880
I 0.282 0.024 0.876
I 0.161 0.857 0.622
I 0.764 0.655 0.622
I 0.253 0.376 0.378
I 0.654 0.577 0.380
I 0.362 0.456 0.619
Mg has 6 I at 2.86–2.93 Å; Te has 6 I at 2.74–3.22 Å.
Volume 36.40 Å³/atom. Energy +2.9 meV/atom.
By those neighbours, the Mg polyhedra share edges with one another and form isolated groups and sheets; the Te polyhedra share edges with one another and form isolated groups. All the bonds between cations and anions together form chains and sheets.

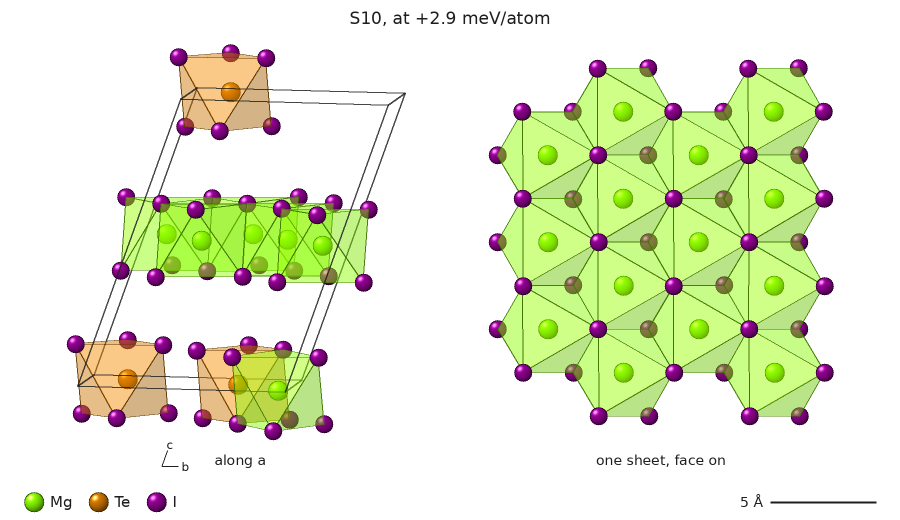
S10, at +2.9 meV/atom, seen along a (left) and as one sheet, face on (right), with its conventional cell outlined. Polyhedra are drawn round Mg and Te.

S11, with 28 atoms in the cell that was calculated:
P1; a 7.153, b 10.968, c 14.785, α 69.9, β 76.2, γ 71.0
Mg 0.778 0.624 0.159
Mg 0.179 0.824 0.159
Mg 0.578 0.024 0.157
Mg 0.379 0.424 0.159
Mg 0.256 0.823 0.663
Mg 0.978 0.224 0.158
Te 0.644 0.049 0.662
Te 0.869 0.598 0.662
I 0.547 0.871 0.039
I 0.409 0.575 0.281
I 0.844 0.469 0.538
I 0.810 0.777 0.278
I 0.228 0.672 0.540
I 0.608 0.875 0.534
I 0.028 0.072 0.541
I 0.285 0.976 0.784
I 0.209 0.977 0.278
I 0.440 0.277 0.537
I 0.078 0.372 0.786
I 0.486 0.573 0.784
I 0.148 0.672 0.039
I 0.903 0.772 0.791
I 0.675 0.176 0.787
I 0.948 0.073 0.037
I 0.346 0.274 0.037
I 0.009 0.376 0.280
I 0.609 0.176 0.278
I 0.747 0.473 0.039
Mg has 6 I at 2.86–2.92 Å; Te has 6 I at 2.74–3.22 Å.
Volume 36.41 Å³/atom. Energy +3.2 meV/atom.
By those neighbours, the Mg polyhedra share edges with one another and form isolated groups and sheets; the Te polyhedra share edges with one another and form isolated groups. All the bonds between cations and anions together form chains and sheets.

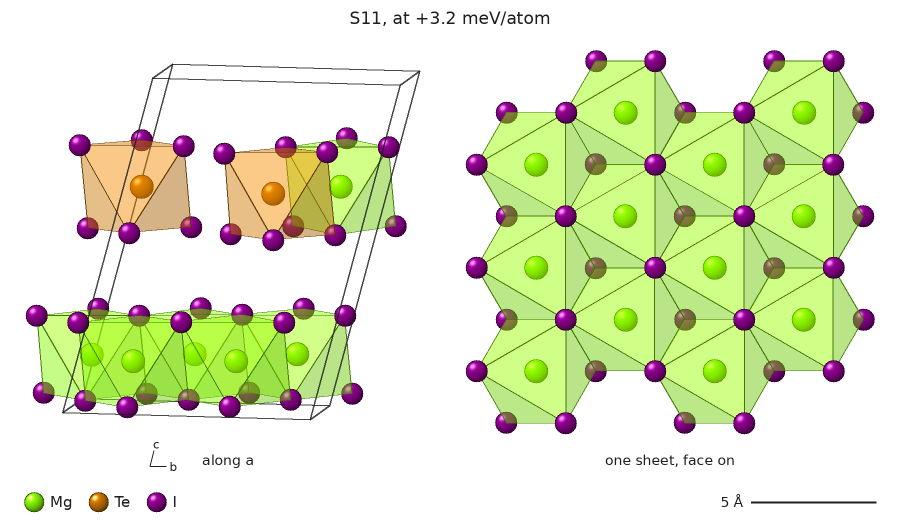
S11, at +3.2 meV/atom, seen along a (left) and as one sheet, face on (right), with its conventional cell outlined. Polyhedra are drawn round Mg and Te.

S12, with 56 atoms in the cell that was calculated:
P1; a 10.941, b 14.231, c 14.346, α 90.0, β 70.9, γ 74.0
Mg 0.360 0.501 0.317
Mg 0.159 0.502 0.117
Mg 0.959 0.502 0.416
Mg 0.561 0.501 0.015
Mg 0.948 0.999 0.508
Mg 0.759 0.502 0.217
Mg 0.361 0.501 0.815
Mg 0.160 0.501 0.616
Mg 0.960 0.502 0.915
Mg 0.560 0.501 0.515
Mg 0.355 0.997 0.407
Mg 0.760 0.501 0.716
Te 0.751 0.006 0.294
Te 0.178 0.005 0.180
Te 0.738 0.994 0.814
Te 0.171 0.002 0.716
I 0.113 0.623 0.294
I 0.209 0.379 0.437
I 0.504 0.126 0.441
I 0.008 0.381 0.238
I 0.313 0.123 0.244
I 0.120 0.129 0.044
I 0.901 0.131 0.353
I 0.210 0.878 0.359
I 0.809 0.380 0.038
I 0.708 0.127 0.147
I 0.815 0.877 0.452
I 0.606 0.877 0.258
I 0.512 0.623 0.194
I 0.410 0.878 0.053
I 0.008 0.876 0.146
I 0.911 0.624 0.094
I 0.711 0.624 0.395
I 0.409 0.380 0.136
I 0.608 0.380 0.337
I 0.312 0.622 0.495
I 0.112 0.622 0.795
I 0.209 0.380 0.938
I 0.514 0.127 0.945
I 0.008 0.380 0.737
I 0.311 0.127 0.746
I 0.109 0.125 0.540
I 0.918 0.127 0.854
I 0.216 0.876 0.854
I 0.809 0.380 0.537
I 0.712 0.125 0.646
I 0.800 0.874 0.957
I 0.606 0.878 0.758
I 0.512 0.623 0.694
I 0.414 0.878 0.557
I 0.014 0.870 0.650
I 0.912 0.623 0.595
I 0.710 0.623 0.895
I 0.409 0.379 0.637
I 0.609 0.380 0.837
I 0.310 0.624 0.994
Mg has 6 I at 2.82–3.02 Å; Te has 6 I at 2.73–3.27 Å.
Volume 36.07 Å³/atom. Energy +4.3 meV/atom.
By those neighbours, the Mg polyhedra share edges with one another and form isolated groups and sheets; the Te polyhedra share edges with one another and form isolated groups. All the bonds between cations and anions together form chains and sheets.

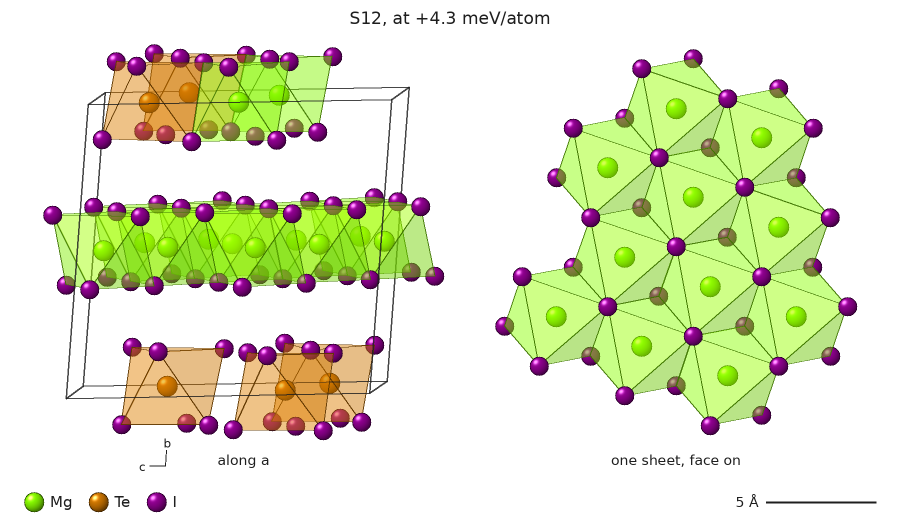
S12, at +4.3 meV/atom, seen along a (left) and as one sheet, face on (right), with its conventional cell outlined. Polyhedra are drawn round Mg and Te.

S13, with 56 atoms in the cell that was calculated:
P1; a 7.165, b 10.950, c 27.999, α 93.2, β 92.5, γ 109.1
Mg 0.400 0.551 0.759
Mg 0.799 0.350 0.759
Mg 0.201 0.150 0.759
Mg 0.001 0.751 0.759
Mg 0.002 0.000 0.003
Mg 0.600 0.950 0.758
Mg 0.733 0.050 0.247
Mg 0.133 0.850 0.247
Mg 0.533 0.649 0.247
Mg 0.333 0.250 0.247
Mg 0.334 0.499 0.491
Mg 0.932 0.450 0.247
Te 0.721 0.274 0.491
Te 0.615 0.226 0.003
Te 0.389 0.774 0.003
Te 0.946 0.724 0.491
I 0.450 0.339 0.700
I 0.150 0.362 0.819
I 0.128 0.585 0.942
I 0.550 0.162 0.818
I 0.530 0.390 0.942
I 0.920 0.188 0.943
I 0.299 0.987 0.940
I 0.616 0.712 0.551
I 0.949 0.962 0.818
I 0.719 0.788 0.943
I 0.416 0.311 0.551
I 0.804 0.110 0.553
I 0.050 0.538 0.700
I 0.206 0.913 0.553
I 0.039 0.512 0.555
I 0.852 0.138 0.699
I 0.251 0.938 0.699
I 0.750 0.562 0.819
I 0.350 0.763 0.818
I 0.650 0.737 0.699
I 0.784 0.838 0.188
I 0.483 0.861 0.307
I 0.460 0.084 0.430
I 0.882 0.661 0.306
I 0.862 0.889 0.430
I 0.252 0.687 0.431
I 0.631 0.486 0.428
I 0.283 0.213 0.063
I 0.282 0.462 0.306
I 0.052 0.286 0.431
I 0.082 0.811 0.063
I 0.474 0.609 0.064
I 0.383 0.037 0.188
I 0.878 0.416 0.064
I 0.704 0.013 0.066
I 0.182 0.637 0.188
I 0.582 0.438 0.187
I 0.083 0.062 0.307
I 0.683 0.263 0.306
I 0.984 0.237 0.188
Mg has 6 I at 2.86–2.92 Å; Te has 6 I at 2.74–3.22 Å.
Volume 36.93 Å³/atom. Energy +6.0 meV/atom.
By those neighbours, the Mg polyhedra share edges with one another and form isolated groups and sheets; the Te polyhedra share edges with one another and form isolated groups. All the bonds between cations and anions together form chains and sheets.

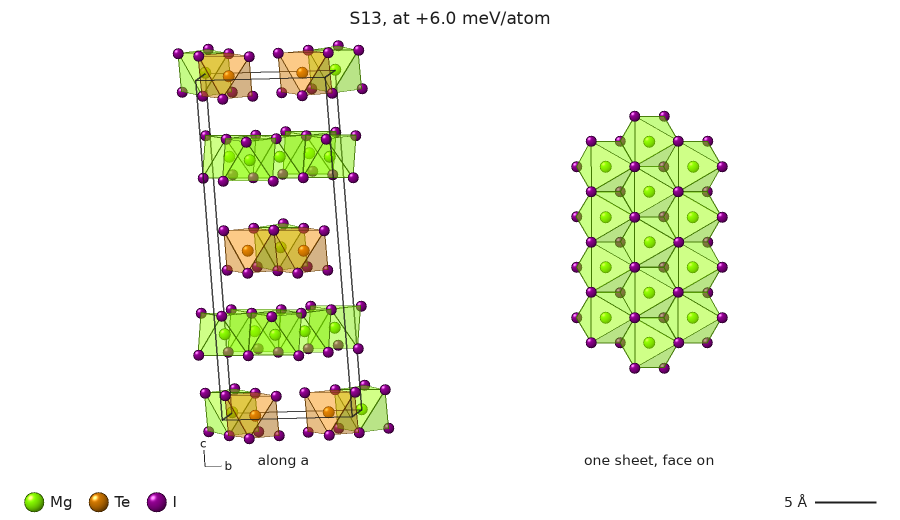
S13, at +6.0 meV/atom, seen along a (left) and as one sheet, face on (right), with its conventional cell outlined. Polyhedra are drawn round Mg and Te.

S14, with 28 atoms in the cell that was calculated:
P1; a 7.162, b 10.943, c 15.061, α 101.9, β 99.4, γ 109.1
Mg 0.394 0.795 0.489
Mg 0.795 0.595 0.489
Mg 0.194 0.395 0.489
Mg 0.995 0.995 0.489
Mg 0.673 0.005 0.012
Mg 0.594 0.195 0.489
Te 0.060 0.779 0.012
Te 0.286 0.230 0.012
I 0.191 0.641 0.605
I 0.397 0.549 0.372
I 0.192 0.648 0.130
I 0.799 0.349 0.373
I 0.596 0.456 0.130
I 0.001 0.253 0.129
I 0.425 0.054 0.136
I 0.543 0.158 0.894
I 0.199 0.149 0.373
I 0.800 0.850 0.129
I 0.343 0.758 0.894
I 0.752 0.555 0.890
I 0.791 0.841 0.604
I 0.153 0.357 0.890
I 0.918 0.955 0.888
I 0.590 0.441 0.604
I 0.990 0.242 0.605
I 0.997 0.748 0.372
I 0.599 0.949 0.373
I 0.390 0.041 0.604
Mg has 6 I at 2.86–2.92 Å; Te has 6 I at 2.74–3.22 Å.
Volume 37.76 Å³/atom. Energy +12.0 meV/atom.
By those neighbours, the Mg polyhedra share edges with one another and form isolated groups and sheets; the Te polyhedra share edges with one another and form isolated groups. All the bonds between cations and anions together form chains and sheets.

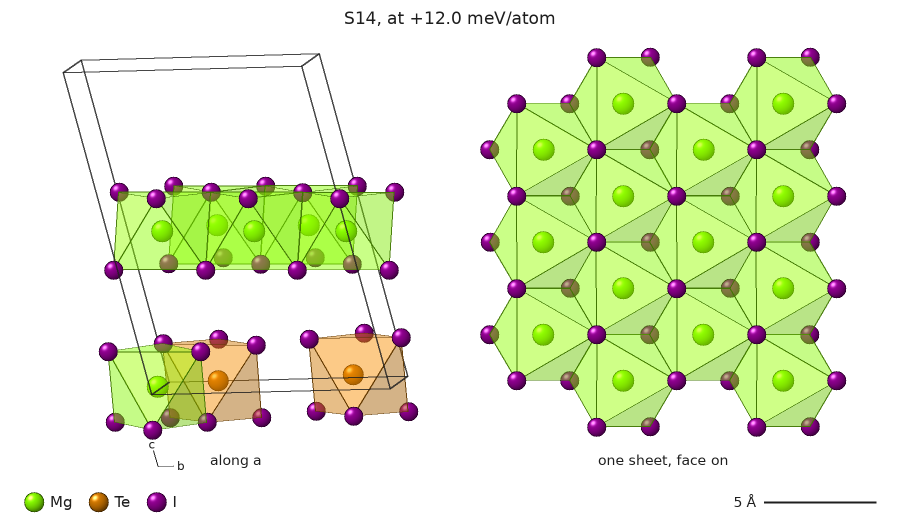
S14, at +12.0 meV/atom, seen along a (left) and as one sheet, face on (right), with its conventional cell outlined. Polyhedra are drawn round Mg and Te.

S15, with 28 atoms in the cell that was calculated:
P1; a 7.156, b 10.941, c 14.409, α 71.0, β 80.6, γ 70.9
Mg 0.400 0.198 0.499
Mg 0.798 0.398 0.500
Mg 0.199 0.598 0.500
Mg 0.000 0.999 0.499
Mg 0.198 0.599 0.000
Mg 0.599 0.799 0.499
Te 0.395 0.206 0.000
Te 0.600 0.796 0.000
I 0.451 0.349 0.621
I 0.148 0.447 0.378
I 0.118 0.351 0.123
I 0.548 0.647 0.378
I 0.511 0.551 0.124
I 0.919 0.740 0.125
I 0.306 0.947 0.126
I 0.287 0.840 0.874
I 0.949 0.847 0.377
I 0.707 0.152 0.126
I 0.087 0.253 0.873
I 0.478 0.450 0.876
I 0.050 0.150 0.622
I 0.884 0.650 0.876
I 0.693 0.048 0.873
I 0.849 0.550 0.622
I 0.250 0.750 0.622
I 0.749 0.248 0.377
I 0.348 0.047 0.378
I 0.651 0.950 0.620
Mg has 6 I at 2.87–2.92 Å; Te has 6 I at 2.87–3.04 Å.
Volume 35.94 Å³/atom. Energy +14.3 meV/atom.
By those neighbours, the Mg polyhedra share edges with one another and form isolated groups and sheets; the Te polyhedra share edges with one another and form isolated groups. All the bonds between cations and anions together form sheets.

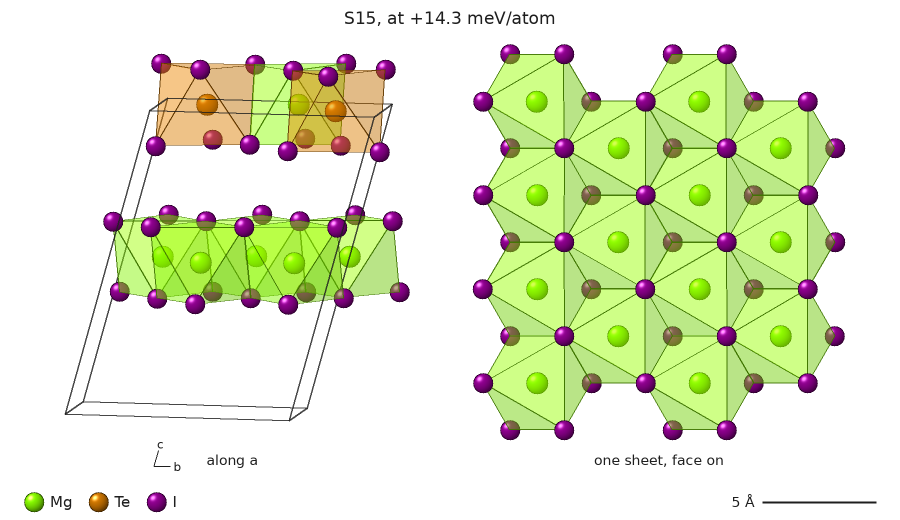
S15, at +14.3 meV/atom, seen along a (left) and as one sheet, face on (right), with its conventional cell outlined. Polyhedra are drawn round Mg and Te.

S16, with 28 atoms in the cell that was calculated:
P1; a 7.153, b 10.940, c 14.194, α 105.9, β 90.3, γ 109.1
Mg 0.944 0.895 0.837
Mg 0.345 0.697 0.839
Mg 0.747 0.498 0.840
Mg 0.545 0.098 0.839
Mg 0.046 0.099 0.339
Mg 0.147 0.297 0.840
Te 0.644 0.296 0.339
Te 0.850 0.706 0.339
I 0.704 0.747 0.960
I 0.586 0.848 0.716
I 0.807 0.950 0.462
I 0.986 0.647 0.717
I 0.201 0.753 0.466
I 0.594 0.548 0.466
I 0.001 0.341 0.465
I 0.282 0.240 0.213
I 0.386 0.449 0.717
I 0.402 0.149 0.463
I 0.087 0.852 0.216
I 0.494 0.651 0.212
I 0.303 0.944 0.961
I 0.897 0.446 0.213
I 0.690 0.050 0.215
I 0.105 0.545 0.962
I 0.506 0.346 0.961
I 0.188 0.049 0.717
I 0.787 0.248 0.718
I 0.905 0.145 0.961
Mg has 6 I at 2.87–2.92 Å; Te has 6 I at 2.87–3.04 Å.
Volume 35.87 Å³/atom. Energy +14.6 meV/atom.
By those neighbours, the Mg polyhedra share edges with one another and form isolated groups and sheets; the Te polyhedra share edges with one another and form isolated groups. All the bonds between cations and anions together form sheets.

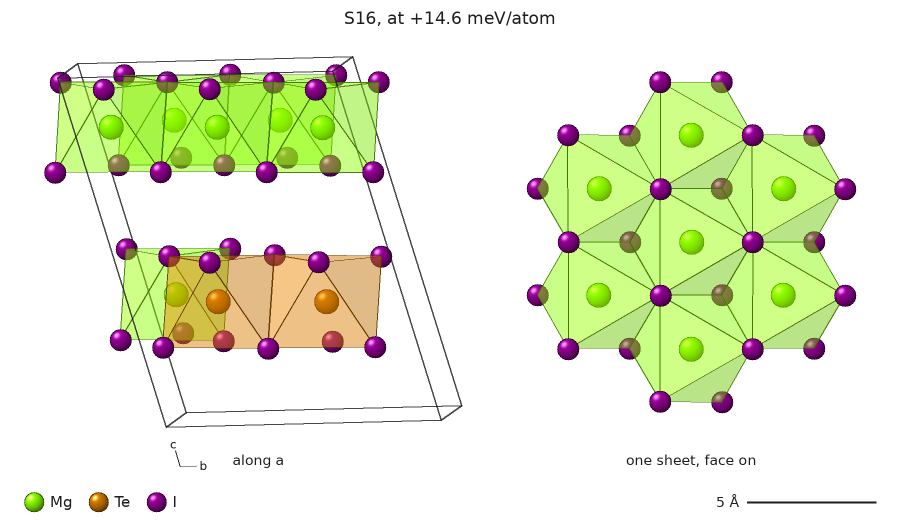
S16, at +14.6 meV/atom, seen along a (left) and as one sheet, face on (right), with its conventional cell outlined. Polyhedra are drawn round Mg and Te.

S17, with 56 atoms in the cell that was calculated:
P1; a 10.991, b 14.377, c 14.383, α 99.9, β 109.1, γ 102.6
Mg 0.661 0.275 0.107
Mg 0.560 0.501 0.376
Mg 0.357 0.498 0.069
Mg 0.957 0.503 0.980
Mg 0.549 0.001 0.382
Mg 0.147 0.499 0.267
Mg 0.748 0.499 0.675
Mg 0.545 0.502 0.876
Mg 0.346 0.495 0.571
Mg 0.942 0.501 0.471
Mg 0.549 0.998 0.871
Mg 0.147 0.497 0.772
Te 0.320 0.994 0.566
Te 0.774 0.995 0.680
Te 0.319 0.993 0.071
Te 0.774 0.991 0.185
I 0.194 0.615 0.469
I 0.492 0.366 0.174
I 0.601 0.128 0.252
I 0.301 0.376 0.371
I 0.395 0.120 0.438
I 0.189 0.118 0.136
I 0.002 0.116 0.339
I 0.702 0.876 0.811
I 0.104 0.374 0.071
I 0.794 0.129 0.042
I 0.298 0.875 0.709
I 0.095 0.865 0.410
I 0.392 0.619 0.768
I 0.897 0.868 0.610
I 0.495 0.864 0.492
I 0.997 0.621 0.675
I 0.798 0.620 0.875
I 0.699 0.371 0.962
I 0.904 0.367 0.277
I 0.595 0.619 0.574
I 0.200 0.618 0.971
I 0.499 0.378 0.675
I 0.599 0.125 0.746
I 0.295 0.371 0.868
I 0.409 0.130 0.945
I 0.197 0.121 0.634
I 0.000 0.124 0.835
I 0.695 0.871 0.305
I 0.095 0.375 0.571
I 0.799 0.120 0.539
I 0.298 0.872 0.205
I 0.097 0.872 0.909
I 0.402 0.615 0.270
I 0.894 0.866 0.111
I 0.495 0.870 0.995
I 0.005 0.619 0.173
I 0.799 0.620 0.378
I 0.700 0.375 0.477
I 0.899 0.378 0.775
I 0.593 0.616 0.068
Mg has 6 I at 2.77–3.33 Å; Te has 6 I at 2.72–3.26 Å.
Volume 36.10 Å³/atom. Energy +14.7 meV/atom.
By those neighbours, the Mg polyhedra share corners and edges with one another and form sheets; the Te polyhedra share edges with one another and form isolated groups. All the bonds between cations and anions together form sheets.

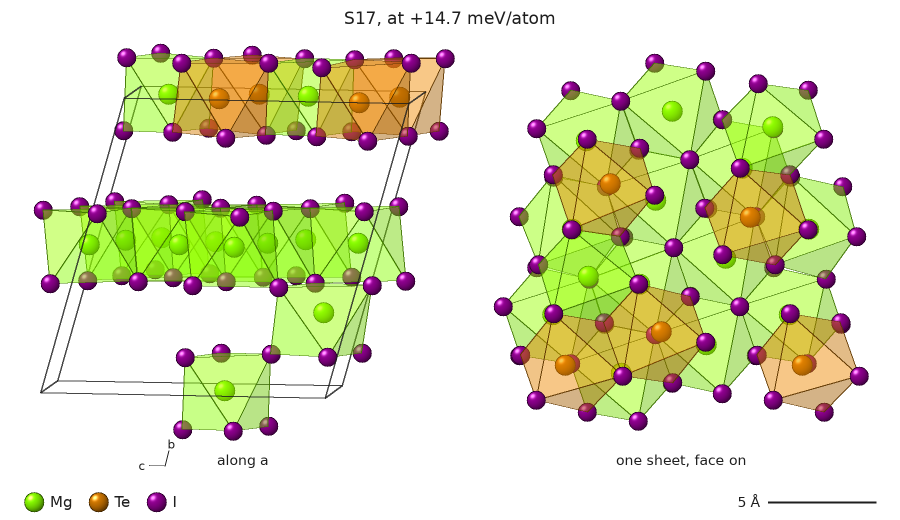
S17, at +14.7 meV/atom, seen along a (left) and as one sheet, face on (right), with its conventional cell outlined. Polyhedra are drawn round Mg and Te.

S18, with 56 atoms in the cell that was calculated:
P1; a 7.153, b 10.941, c 27.275, α 88.4, β 85.2, γ 70.9
Mg 0.454 0.472 0.580
Mg 0.055 0.271 0.581
Mg 0.653 0.071 0.581
Mg 0.851 0.672 0.580
Mg 0.367 0.474 0.830
Mg 0.254 0.871 0.580
Mg 0.221 0.269 0.080
Mg 0.821 0.071 0.080
Mg 0.420 0.871 0.081
Mg 0.620 0.472 0.081
Mg 0.136 0.274 0.330
Mg 0.022 0.671 0.081
Te 0.769 0.670 0.830
Te 0.565 0.080 0.830
Te 0.538 0.470 0.330
Te 0.332 0.881 0.331
I 0.137 0.473 0.519
I 0.768 0.470 0.641
I 0.652 0.276 0.769
I 0.366 0.274 0.641
I 0.260 0.076 0.767
I 0.868 0.871 0.767
I 0.458 0.665 0.767
I 0.084 0.664 0.893
I 0.968 0.070 0.642
I 0.057 0.474 0.768
I 0.283 0.274 0.892
I 0.873 0.076 0.893
I 0.540 0.670 0.519
I 0.472 0.872 0.893
I 0.676 0.476 0.892
I 0.741 0.270 0.519
I 0.339 0.073 0.520
I 0.167 0.672 0.641
I 0.567 0.871 0.641
I 0.939 0.872 0.519
I 0.107 0.871 0.020
I 0.536 0.270 0.141
I 0.420 0.075 0.269
I 0.132 0.072 0.141
I 0.028 0.876 0.267
I 0.635 0.672 0.267
I 0.227 0.465 0.268
I 0.853 0.465 0.393
I 0.735 0.871 0.142
I 0.825 0.274 0.269
I 0.050 0.075 0.392
I 0.641 0.876 0.394
I 0.506 0.070 0.020
I 0.239 0.672 0.394
I 0.446 0.274 0.392
I 0.707 0.672 0.020
I 0.307 0.470 0.020
I 0.936 0.471 0.142
I 0.335 0.670 0.142
I 0.906 0.272 0.019
Mg has 6 I at 2.87–2.92 Å; Te has 6 I at 2.87–3.04 Å.
Volume 35.90 Å³/atom. Energy +14.8 meV/atom.
By those neighbours, the Mg polyhedra share edges with one another and form isolated groups and sheets; the Te polyhedra share edges with one another and form isolated groups. All the bonds between cations and anions together form sheets.

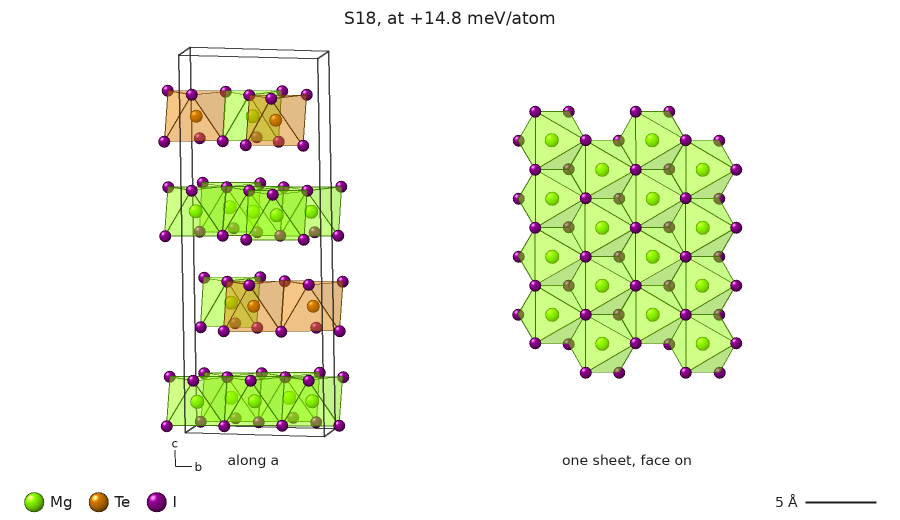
S18, at +14.8 meV/atom, seen along a (left) and as one sheet, face on (right), with its conventional cell outlined. Polyhedra are drawn round Mg and Te.

S19, with 28 atoms in the cell that was calculated:
P1; a 7.153, b 10.939, c 14.409, α 71.1, β 80.7, γ 70.9
Mg 0.050 0.058 0.840
Mg 0.648 0.860 0.838
Mg 0.249 0.660 0.837
Mg 0.450 0.259 0.838
Mg 0.116 0.261 0.339
Mg 0.847 0.459 0.838
Te 0.518 0.457 0.340
Te 0.311 0.868 0.340
I 0.967 0.809 0.961
I 0.733 0.107 0.717
I 0.033 0.014 0.462
I 0.330 0.909 0.717
I 0.624 0.813 0.466
I 0.222 0.608 0.466
I 0.838 0.402 0.465
I 0.205 0.502 0.214
I 0.931 0.708 0.716
I 0.431 0.212 0.463
I 0.395 0.111 0.216
I 0.003 0.914 0.213
I 0.368 0.011 0.960
I 0.609 0.710 0.213
I 0.801 0.313 0.215
I 0.566 0.611 0.959
I 0.165 0.411 0.960
I 0.129 0.308 0.717
I 0.531 0.507 0.717
I 0.766 0.210 0.961
Mg has 6 I at 2.87–2.92 Å; Te has 6 I at 2.87–3.04 Å.
Volume 35.93 Å³/atom. Energy +15.1 meV/atom.
By those neighbours, the Mg polyhedra share edges with one another and form isolated groups and sheets; the Te polyhedra share edges with one another and form isolated groups. All the bonds between cations and anions together form sheets.

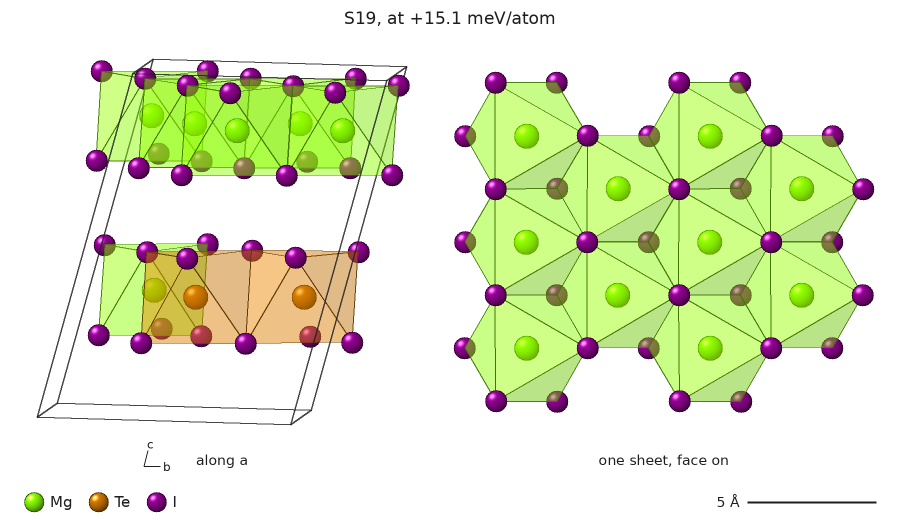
S19, at +15.1 meV/atom, seen along a (left) and as one sheet, face on (right), with its conventional cell outlined. Polyhedra are drawn round Mg and Te.

S20, with 28 atoms in the cell that was calculated:
P1; a 7.153, b 10.939, c 13.836, α 80.3, β 85.3, γ 70.9
Mg 0.085 0.913 0.160
Mg 0.685 0.713 0.161
Mg 0.285 0.513 0.161
Mg 0.487 0.111 0.162
Mg 0.584 0.414 0.661
Mg 0.888 0.312 0.161
Te 0.986 0.611 0.661
Te 0.781 0.021 0.661
I 0.360 0.737 0.039
I 0.411 0.888 0.283
I 0.856 0.240 0.538
I 0.012 0.689 0.282
I 0.464 0.043 0.535
I 0.070 0.837 0.535
I 0.664 0.630 0.535
I 0.314 0.580 0.786
I 0.612 0.488 0.282
I 0.261 0.440 0.538
I 0.512 0.191 0.784
I 0.102 0.992 0.787
I 0.758 0.937 0.040
I 0.700 0.787 0.787
I 0.905 0.391 0.785
I 0.959 0.537 0.040
I 0.560 0.337 0.040
I 0.814 0.088 0.282
I 0.212 0.288 0.283
I 0.162 0.137 0.039
Mg has 6 I at 2.87–2.91 Å; Te has 6 I at 2.87–3.04 Å.
Volume 36.01 Å³/atom. Energy +15.5 meV/atom.
By those neighbours, the Mg polyhedra share edges with one another and form isolated groups and sheets; the Te polyhedra share edges with one another and form isolated groups. All the bonds between cations and anions together form sheets.

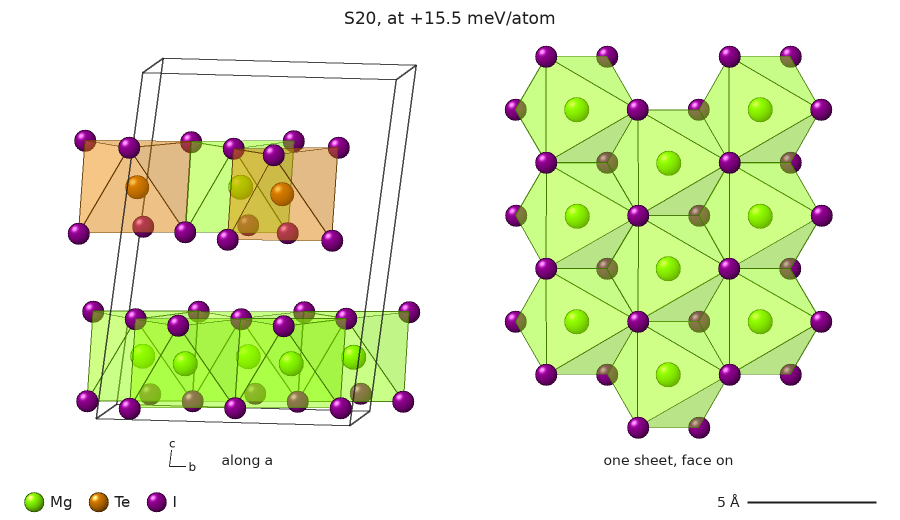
S20, at +15.5 meV/atom, seen along a (left) and as one sheet, face on (right), with its conventional cell outlined. Polyhedra are drawn round Mg and Te.

S21, with 56 atoms in the cell that was calculated:
P1; a 11.015, b 14.399, c 15.016, α 71.2, β 68.5, γ 71.0
Mg 0.384 0.817 0.328
Mg 0.122 0.571 0.505
Mg 0.917 0.881 0.505
Mg 0.519 0.971 0.506
Mg 0.305 0.525 0.003
Mg 0.715 0.682 0.504
Mg 0.316 0.275 0.500
Mg 0.107 0.074 0.506
Mg 0.915 0.377 0.501
Mg 0.509 0.475 0.504
Mg 0.312 0.033 0.997
Mg 0.714 0.177 0.501
Te 0.089 0.336 0.997
Te 0.542 0.223 0.998
Te 0.095 0.834 0.996
Te 0.551 0.713 0.992
I 0.067 0.884 0.618
I 0.149 0.771 0.367
I 0.864 0.271 0.121
I 0.966 0.571 0.383
I 0.674 0.073 0.121
I 0.466 0.368 0.121
I 0.263 0.159 0.126
I 0.565 0.089 0.877
I 0.768 0.876 0.378
I 0.061 0.466 0.124
I 0.164 0.192 0.873
I 0.967 0.488 0.870
I 0.274 0.583 0.613
I 0.768 0.288 0.872
I 0.369 0.404 0.869
I 0.875 0.681 0.621
I 0.667 0.485 0.619
I 0.368 0.991 0.369
I 0.595 0.664 0.363
I 0.474 0.783 0.616
I 0.066 0.378 0.624
I 0.160 0.271 0.382
I 0.870 0.769 0.124
I 0.963 0.075 0.378
I 0.675 0.563 0.118
I 0.475 0.871 0.122
I 0.269 0.653 0.125
I 0.569 0.591 0.872
I 0.761 0.373 0.381
I 0.068 0.969 0.119
I 0.170 0.690 0.874
I 0.966 0.985 0.872
I 0.268 0.081 0.620
I 0.773 0.784 0.872
I 0.371 0.902 0.870
I 0.863 0.183 0.623
I 0.667 0.984 0.623
I 0.366 0.469 0.377
I 0.566 0.172 0.380
I 0.466 0.280 0.622
Mg has 4 or 6 I at 2.69–3.10 Å; Te has 6 I at 2.73–3.25 Å.
Volume 36.40 Å³/atom. Energy +15.7 meV/atom.

S22, with 28 atoms in the cell that was calculated:
P1; a 7.151, b 10.940, c 13.806, α 80.3, β 85.3, γ 70.9
Mg 0.904 0.707 0.494
Mg 0.305 0.908 0.494
Mg 0.703 0.107 0.493
Mg 0.503 0.506 0.495
Mg 0.202 0.609 0.994
Mg 0.104 0.306 0.495
Te 0.398 0.216 0.994
Te 0.604 0.805 0.994
I 0.646 0.930 0.373
I 0.964 0.883 0.616
I 0.474 0.435 0.871
I 0.364 0.082 0.615
I 0.879 0.634 0.870
I 0.280 0.825 0.868
I 0.688 0.032 0.868
I 0.932 0.775 0.120
I 0.764 0.281 0.617
I 0.081 0.237 0.867
I 0.720 0.186 0.121
I 0.128 0.386 0.117
I 0.244 0.732 0.372
I 0.524 0.585 0.118
I 0.318 0.981 0.121
I 0.044 0.132 0.371
I 0.443 0.333 0.373
I 0.563 0.681 0.616
I 0.161 0.484 0.616
I 0.844 0.529 0.373
Mg has 6 I at 2.87–2.92 Å; Te has 6 I at 2.87–3.04 Å.
Volume 35.92 Å³/atom. Energy +15.7 meV/atom.

S23, with 56 atoms in the cell that was calculated:
P1; a 11.012, b 14.424, c 15.392, α 103.5, β 107.8, γ 109.1
Mg 0.290 0.859 0.653
Mg 0.390 0.591 0.493
Mg 0.597 0.902 0.495
Mg 0.992 0.993 0.495
Mg 0.502 0.336 0.003
Mg 0.795 0.702 0.495
Mg 0.200 0.297 0.499
Mg 0.404 0.096 0.494
Mg 0.603 0.398 0.498
Mg 0.003 0.494 0.493
Mg 0.501 0.828 0.000
Mg 0.801 0.199 0.500
Te 0.733 0.146 0.002
Te 0.271 0.029 0.002
Te 0.728 0.639 0.004
Te 0.277 0.528 0.003
I 0.332 0.887 0.385
I 0.500 0.814 0.632
I 0.836 0.062 0.879
I 0.668 0.612 0.617
I 0.019 0.857 0.879
I 0.225 0.154 0.881
I 0.420 0.937 0.866
I 0.374 0.915 0.121
I 0.870 0.917 0.623
I 0.634 0.257 0.881
I 0.772 0.014 0.121
I 0.978 0.315 0.131
I 0.129 0.582 0.382
I 0.177 0.112 0.130
I 0.577 0.228 0.129
I 0.524 0.685 0.379
I 0.730 0.486 0.379
I 0.282 0.037 0.633
I 0.057 0.702 0.633
I 0.932 0.787 0.388
I 0.327 0.378 0.375
I 0.475 0.313 0.618
I 0.830 0.557 0.878
I 0.677 0.118 0.623
I 0.025 0.356 0.877
I 0.227 0.650 0.878
I 0.424 0.438 0.873
I 0.376 0.417 0.126
I 0.874 0.413 0.620
I 0.628 0.750 0.879
I 0.776 0.517 0.127
I 0.979 0.810 0.130
I 0.128 0.082 0.378
I 0.176 0.612 0.128
I 0.580 0.728 0.132
I 0.532 0.185 0.377
I 0.727 0.986 0.377
I 0.273 0.511 0.620
I 0.072 0.212 0.619
I 0.927 0.280 0.377
Mg has 4 or 6 I at 2.68–3.01 Å; Te has 5 or 6 I at 2.71–3.24 Å (uncounted ones from 3.32).
Volume 36.45 Å³/atom. Energy +16.1 meV/atom.

S24, with 28 atoms in the cell that was calculated:
C2; a 15.246, b 20.767, c 7.153, α 90.0, β 117.5, γ 90.0
Mg 2b 0.500 0.131 0.500
Mg 2a 0.500 0.823 0.000
Mg 2a 0.500 0.027 0.000
Mg 2b 0.500 0.929 0.500
Mg 2a 0.500 0.437 0.000
Mg 2b 0.500 0.734 0.500
Te 2b 0.500 0.535 0.500
Te 2a 0.500 0.237 0.000
I 4c 0.872 0.029 0.705
I 4c 0.124 0.933 0.800
I 4c 0.376 0.734 0.700
I 4c 0.626 0.230 0.789
I 4c 0.376 0.332 0.716
I 4c 0.624 0.632 0.789
I 4c 0.621 0.032 0.787
I 4c 0.622 0.931 0.288
I 4c 0.374 0.130 0.705
I 4c 0.624 0.833 0.794
Mg has 6 I at 2.80–3.04 Å; Te has 6 I at 2.83–3.06 Å.
Volume 35.88 Å³/atom. Energy +16.1 meV/atom.

S25, with 56 atoms in the cell that was calculated:
P1; a 7.145, b 10.963, c 27.503, α 93.3, β 92.4, γ 109.0
Mg 0.400 0.549 0.752
Mg 0.799 0.349 0.752
Mg 0.200 0.148 0.751
Mg 0.000 0.749 0.751
Mg 0.999 0.999 0.000
Mg 0.597 0.948 0.751
Mg 0.399 0.049 0.249
Mg 0.800 0.849 0.249
Mg 0.199 0.649 0.249
Mg 0.998 0.248 0.248
Mg 0.598 0.448 0.248
Mg 0.623 0.751 0.500
Te 0.378 0.259 0.500
Te 0.612 0.224 0.000
Te 0.003 0.511 0.500
Te 0.387 0.774 0.000
I 0.452 0.337 0.691
I 0.151 0.361 0.813
I 0.126 0.584 0.938
I 0.547 0.159 0.812
I 0.528 0.389 0.938
I 0.919 0.187 0.939
I 0.297 0.986 0.936
I 0.283 0.713 0.560
I 0.947 0.961 0.811
I 0.718 0.786 0.939
I 0.093 0.313 0.567
I 0.511 0.100 0.554
I 0.050 0.536 0.691
I 0.839 0.919 0.572
I 0.692 0.526 0.563
I 0.851 0.140 0.692
I 0.250 0.936 0.690
I 0.750 0.561 0.813
I 0.347 0.762 0.812
I 0.647 0.733 0.692
I 0.451 0.837 0.189
I 0.147 0.860 0.310
I 0.077 0.078 0.446
I 0.549 0.658 0.308
I 0.561 0.890 0.427
I 0.914 0.689 0.440
I 0.318 0.501 0.437
I 0.280 0.212 0.061
I 0.948 0.461 0.309
I 0.705 0.286 0.434
I 0.080 0.811 0.061
I 0.471 0.609 0.062
I 0.052 0.036 0.188
I 0.873 0.414 0.062
I 0.701 0.012 0.065
I 0.850 0.637 0.188
I 0.248 0.436 0.187
I 0.751 0.063 0.309
I 0.346 0.261 0.309
I 0.648 0.236 0.188
Mg has 4 or 6 I at 2.68–2.93 Å; Te has 4 or 6 I at 2.72–3.21 Å.
Volume 36.24 Å³/atom. Energy +16.9 meV/atom.

S26, with 56 atoms in the cell that was calculated:
P1; a 7.193, b 15.359, c 20.966, α 110.2, β 90.0, γ 99.0
Mg 0.726 0.999 0.552
Mg 0.227 0.999 0.653
Mg 0.727 0.000 0.752
Mg 0.728 0.001 0.952
Mg 0.729 0.500 0.752
Mg 0.227 0.001 0.851
Mg 0.229 0.001 0.052
Mg 0.730 0.000 0.153
Mg 0.227 0.000 0.252
Mg 0.225 0.000 0.451
Mg 0.228 0.500 0.252
Mg 0.725 0.001 0.351
Te 0.241 0.522 0.861
Te 0.216 0.479 0.642
Te 0.731 0.522 0.361
Te 0.725 0.478 0.142
I 0.599 0.116 0.681
I 0.355 0.884 0.523
I 0.099 0.563 0.558
I 0.853 0.883 0.624
I 0.589 0.595 0.665
I 0.074 0.631 0.764
I 0.613 0.638 0.871
I 0.868 0.406 0.839
I 0.354 0.883 0.722
I 0.133 0.672 0.966
I 0.324 0.328 0.538
I 0.844 0.362 0.633
I 0.096 0.112 0.582
I 0.382 0.370 0.739
I 0.358 0.437 0.946
I 0.100 0.118 0.782
I 0.601 0.117 0.880
I 0.359 0.888 0.922
I 0.855 0.884 0.823
I 0.099 0.116 0.981
I 0.100 0.117 0.182
I 0.857 0.885 0.023
I 0.899 0.562 0.057
I 0.356 0.885 0.124
I 0.969 0.630 0.264
I 0.431 0.594 0.165
I 0.436 0.638 0.370
I 0.557 0.438 0.446
I 0.854 0.883 0.222
I 0.939 0.672 0.465
I 0.020 0.362 0.133
I 0.517 0.328 0.038
I 0.602 0.113 0.083
I 0.487 0.370 0.240
I 0.025 0.406 0.339
I 0.600 0.118 0.282
I 0.098 0.116 0.380
I 0.852 0.887 0.421
I 0.354 0.884 0.322
I 0.597 0.115 0.481
Mg has 6 I at 2.88–2.95 Å; Te has 5 I at 2.74–3.10 Å.
Volume 38.26 Å³/atom. Energy +17.0 meV/atom.

The lowest state's formation energy from the elements is -0.845 eV per atom. It lies at +6.8 meV/atom against the lowest mixture of the competing phases that were tried. At 0 K in this potential, Mg3TeI10 is unstable against decomposition into MgI2 and TeI4. In this potential, at 100, 200, 300 and 450 K Mg3TeI10 is unstable, and would split into MgI2 and TeI4; at 600, 750 and 900 K it is unstable, and would split into MgI2, Te and I2 gas.
